# The electronic properties of each polymorph of V3Sn5ClO12

The nominal charges in V3Sn5ClO12 are V +5, Sn +2, Cl -1 and O -2. A search with a learned interatomic potential found its low states, of which a few were chosen to stand for the rest. The states were relaxed in DFT (VASP 6.6.1, r²SCAN+rVV10, PAW, a cutoff of 600 eV, no spin-orbit coupling and no U), keeping their symmetry. They were picked by the potential's energies, as the lowest states of the close polymorphs and of some unlike ones, with samples of the orderings, so some low states are left out. The relaxations used a coarser k-mesh than the final energies and bands. Spins started parallel, so other magnetic orders weren't tried here. A structure is given by its space group, its conventional cell in Å and degrees, and one atom of each site, with its Wyckoff position and fractional coordinates. Wave vectors and meshes refer to the primitive cell that was calculated, which isn't always the one printed. An atom's neighbours are those within 1.2 times the distance of its nearest, with each distance scaled by the two atoms' covalent radii, and any within the sum of those radii.

The states, with their space group (at a looser tolerance than in the listed structures), their energy in meV per atom above the lowest in DFT and in the learned potential, their volume in Å³/atom, and their r²SCAN+rVV10 gap in eV:
F1-21 (an ordering of polymorph F1), P1: 0.0, +3.3, 13.04, metal, not fully relaxed, spin-polarised
F1-1 (one ordering of polymorph F1), Cm: +0.6, 0.0, 13.04, metal, not fully relaxed, spin-polarised
F1-558 (an ordering of polymorph F1), P1: +1.4, +8.0, 13.04, metal, spin-polarised
F1-167 (an ordering of polymorph F1), P1: +2.4, +5.7, 13.05, metal, not fully relaxed, spin-polarised
F2-5 (an ordering of polymorph F2), P1: +9.4, +6.8, 13.32, metal, not fully relaxed, spin-polarised
F2-1 (one ordering of polymorph F2), P1: +9.8, +5.8, 13.27, metal, not fully relaxed, spin-polarised
F2-10 (an ordering of polymorph F2), P1: +18.8, +8.8, 13.22, metal, not fully relaxed, spin-polarised
F3-1 (one ordering of polymorph F3), P1: +21.2, +11.1, 14.03, metal, not fully relaxed, spin-polarised
F3-8 (an ordering of polymorph F3), P1: +21.8, +12.1, 14.03, metal, not fully relaxed, spin-polarised
F2-41 (an ordering of polymorph F2), P1: +21.9, +14.8, 13.04, metal, not fully relaxed, spin-polarised
F3-48 (an ordering of polymorph F3), P1: +27.4, +15.9, 14.05, metal, not fully relaxed, spin-polarised
S420 (an ordered state), P1: +27.6, +13.4, 14.12, 0.58, spin-polarised
F3-123 (an ordering of polymorph F3), P1: +31.9, +20.0, 14.17, metal, not fully relaxed, spin-polarised
F1-SQS (a special quasirandom structure of polymorph F1), P1: +69.5, +60.6, 13.23, metal, spin-polarised

The polymorphs in DFT, with the static energy of the lowest state calculated for each, in meV per atom above the lowest of all and then against the competing mixture:
F1: 0.0, +80.3
F2: +9.4, +89.7
F3: +21.2, +101.5
S420: +27.6, +107.9
Of the potential's leading polymorphs, S473 and S446 have no DFT result.
With the potential's free energies shifted by DFT, the lowest polymorph with DFT and its free energy above the products in meV per atom are F1 at +81.8 at 100 K, F1 at +81.8 at 300 K, F1 at +79.7 at 450 K, F1 at +76.9 at 600 K and F1 at +75.0 at 900 K.

## Each polymorph's properties

Each polymorph has its own properties, averaged over its own orderings and no others. An ordering's share is the potential's, for all the orderings that it stands for, times the Boltzmann factor of what DFT changes in the energy of its cell. Where one ordering's DFT energy is rough, its polymorph keeps the potential's shares, and DFT moves no weight. An error of 1 meV per atom in a large cell is several kT, so DFT's shares can fall on one ordering by chance, and the average under the potential's own shares follows in brackets. The spread is that over the orderings. The polymorphs' properties are for static structures, with no thermal expansion and no shift of the gap by vibrations.

Polymorph F1 at 100 K: F1-1 100%. That is 1.0 effective orderings, and the weights are the potential's.
volume: 13.04 Å³/atom
share that is metallic: 1.00
r²SCAN+rVV10 gap: 0.000 eV
net moment: 0.241 μB/atom
density of states at the Fermi level: 0.151 per eV and atom

Polymorph F1 at 200 K: F1-1 100%. That is 1.0 effective orderings, and the weights are the potential's.
volume: 13.04 Å³/atom, spread 0.00 (13.04)
share that is metallic: 1.00
r²SCAN+rVV10 gap: 0.000 eV
net moment: 0.241 μB/atom, spread 0.000 (0.241)
density of states at the Fermi level: 0.151 per eV and atom, spread 0.002 (0.151)

Polymorph F1 at 300 K: F1-1 93%, F1-21 7.0%. That is 1.2 effective orderings, and the weights are the potential's.
volume: 13.04 Å³/atom, spread 0.00 (13.04)
share that is metallic: 1.00
r²SCAN+rVV10 gap: 0.000 eV
net moment: 0.241 μB/atom, spread 0.001 (0.241)
density of states at the Fermi level: 0.149 per eV and atom, spread 0.006 (0.149)

Polymorph F1 at 450 K: F1-1 53%, F1-21 34%, F1-167 12%. That is 2.4 effective orderings, and the weights are the potential's.
volume: 13.04 Å³/atom, spread 0.01 (13.04)
share that is metallic: 1.00
r²SCAN+rVV10 gap: 0.000 eV
net moment: 0.242 μB/atom, spread 0.001 (0.242)
density of states at the Fermi level: 0.140 per eV and atom, spread 0.012 (0.140)

Polymorph F1 at 600 K: F1-21 40%, F1-167 34%, F1-1 20%, F1-558 5.6%. That is 3.1 effective orderings, and the weights are the potential's.
volume: 13.04 Å³/atom, spread 0.01 (13.04)
share that is metallic: 1.00
r²SCAN+rVV10 gap: 0.000 eV
net moment: 0.243 μB/atom, spread 0.001 (0.243)
density of states at the Fermi level: 0.133 per eV and atom, spread 0.014 (0.133)

Polymorph F1 at 750 K: F1-167 46%, F1-21 33%, F1-558 14%, F1-1 7.8%. That is 2.9 effective orderings, and the weights are the potential's.
volume: 13.05 Å³/atom, spread 0.00 (13.05)
share that is metallic: 1.00
r²SCAN+rVV10 gap: 0.000 eV
net moment: 0.243 μB/atom, spread 0.001 (0.243)
density of states at the Fermi level: 0.129 per eV and atom, spread 0.017 (0.129)

Polymorph F1 at 900 K: F1-167 49%, F1-21 25%, F1-558 22%, F1-1 3.6%. That is 2.8 effective orderings, and the weights are the potential's.
volume: 13.05 Å³/atom, spread 0.00 (13.05)
share that is metallic: 1.00
r²SCAN+rVV10 gap: 0.000 eV
net moment: 0.243 μB/atom, spread 0.000 (0.243)
density of states at the Fermi level: 0.125 per eV and atom, spread 0.020 (0.125)

Polymorph F1 at 1050 K: F1-167 49%, F1-558 30%, F1-21 20%, F1-1 2.0%. That is 2.7 effective orderings, and the weights are the potential's.
volume: 13.05 Å³/atom, spread 0.00 (13.05)
share that is metallic: 1.00
r²SCAN+rVV10 gap: 0.000 eV
net moment: 0.243 μB/atom, spread 0.000 (0.243)
density of states at the Fermi level: 0.122 per eV and atom, spread 0.021 (0.122)

Polymorph F1 at 1200 K: F1-167 47%, F1-558 36%, F1-21 16%, F1-1 1.2%. That is 2.7 effective orderings, and the weights are the potential's.
volume: 13.05 Å³/atom, spread 0.00 (13.05)
share that is metallic: 1.00
r²SCAN+rVV10 gap: 0.000 eV
net moment: 0.243 μB/atom, spread 0.000 (0.243)
density of states at the Fermi level: 0.119 per eV and atom, spread 0.022 (0.119)

Polymorph F1 at 1500 K: F1-558 46%, F1-167 42%, F1-21 11%. That is 2.5 effective orderings, and the weights are the potential's.
volume: 13.05 Å³/atom, spread 0.00 (13.05)
share that is metallic: 1.00
r²SCAN+rVV10 gap: 0.000 eV
net moment: 0.243 μB/atom, spread 0.000 (0.243)
density of states at the Fermi level: 0.115 per eV and atom, spread 0.023 (0.115)

Polymorph F1 at 1800 K: F1-558 54%, F1-167 38%, F1-21 8.5%. That is 2.3 effective orderings, and the weights are the potential's.
volume: 13.05 Å³/atom, spread 0.00 (13.05)
share that is metallic: 1.00
r²SCAN+rVV10 gap: 0.000 eV
net moment: 0.243 μB/atom, spread 0.000 (0.243)
density of states at the Fermi level: 0.112 per eV and atom, spread 0.023 (0.112)

Polymorph F2 at 100 K: F2-1 99%. That is 1.0 effective orderings, and the weights are the potential's.
volume: 13.27 Å³/atom, spread 0.00 (13.27)
share that is metallic: 1.00
r²SCAN+rVV10 gap: 0.000 eV
net moment: 0.238 μB/atom
density of states at the Fermi level: 0.118 per eV and atom, spread 0.003 (0.118)

Polymorph F2 at 200 K: F2-1 95%, F2-5 5.0%. That is 1.1 effective orderings, and the weights are the potential's.
volume: 13.27 Å³/atom, spread 0.01 (13.27)
share that is metallic: 1.00
r²SCAN+rVV10 gap: 0.000 eV
net moment: 0.238 μB/atom, spread 0.000 (0.238)
density of states at the Fermi level: 0.117 per eV and atom, spread 0.009 (0.117)

Polymorph F2 at 300 K: F2-1 88%, F2-5 10%, F2-10 2.0%. That is 1.3 effective orderings, and the weights are the potential's.
volume: 13.27 Å³/atom, spread 0.02 (13.27)
share that is metallic: 1.00
r²SCAN+rVV10 gap: 0.000 eV
net moment: 0.238 μB/atom, spread 0.000 (0.238)
density of states at the Fermi level: 0.117 per eV and atom, spread 0.016 (0.117)

Polymorph F2 at 450 K: F2-1 78%, F2-5 14%, F2-10 7.4%. That is 1.6 effective orderings, and the weights are the potential's.
volume: 13.27 Å³/atom, spread 0.03 (13.27)
share that is metallic: 1.00
r²SCAN+rVV10 gap: 0.000 eV
net moment: 0.238 μB/atom, spread 0.000 (0.238)
density of states at the Fermi level: 0.120 per eV and atom, spread 0.027 (0.120)

Polymorph F2 at 600 K: F2-1 69%, F2-5 16%, F2-10 14%, F2-41 1.4%. That is 1.9 effective orderings, and the weights are the potential's.
volume: 13.26 Å³/atom, spread 0.04 (13.26)
share that is metallic: 1.00
r²SCAN+rVV10 gap: 0.000 eV
net moment: 0.238 μB/atom, spread 0.001 (0.238)
density of states at the Fermi level: 0.125 per eV and atom, spread 0.035 (0.125)

Polymorph F2 at 750 K: F2-1 60%, F2-10 19%, F2-5 16%, F2-41 4.8%. That is 2.4 effective orderings, and the weights are the potential's.
volume: 13.25 Å³/atom, spread 0.06 (13.25)
share that is metallic: 1.00
r²SCAN+rVV10 gap: 0.000 eV
net moment: 0.239 μB/atom, spread 0.001 (0.239)
density of states at the Fermi level: 0.132 per eV and atom, spread 0.040 (0.132)

Polymorph F2 at 900 K: F2-1 51%, F2-10 23%, F2-5 15%, F2-41 11%. That is 2.9 effective orderings, and the weights are the potential's.
volume: 13.24 Å³/atom, spread 0.07 (13.24)
share that is metallic: 1.00
r²SCAN+rVV10 gap: 0.000 eV
net moment: 0.239 μB/atom, spread 0.002 (0.239)
density of states at the Fermi level: 0.140 per eV and atom, spread 0.044 (0.140)

Polymorph F2 at 1050 K: F2-1 43%, F2-10 24%, F2-41 18%, F2-5 14%. That is 3.3 effective orderings, and the weights are the potential's.
volume: 13.22 Å³/atom, spread 0.09 (13.22)
share that is metallic: 1.00
r²SCAN+rVV10 gap: 0.000 eV
net moment: 0.239 μB/atom, spread 0.002 (0.239)
density of states at the Fermi level: 0.148 per eV and atom, spread 0.046 (0.148)

Polymorph F2 at 1200 K: F2-1 36%, F2-41 27%, F2-10 25%, F2-5 13%. That is 3.6 effective orderings, and the weights are the potential's.
volume: 13.20 Å³/atom, spread 0.10 (13.20)
share that is metallic: 1.00
r²SCAN+rVV10 gap: 0.000 eV
net moment: 0.240 μB/atom, spread 0.003 (0.240)
density of states at the Fermi level: 0.155 per eV and atom, spread 0.046 (0.155)

Polymorph F2 at 1500 K: F2-41 42%, F2-1 26%, F2-10 22%, F2-5 10%. That is 3.3 effective orderings, and the weights are the potential's.
volume: 13.17 Å³/atom, spread 0.11 (13.17)
share that is metallic: 1.00
r²SCAN+rVV10 gap: 0.000 eV
net moment: 0.241 μB/atom, spread 0.003 (0.241)
density of states at the Fermi level: 0.166 per eV and atom, spread 0.043 (0.166)

Polymorph F2 at 1800 K: F2-41 55%, F2-10 19%, F2-1 19%, F2-5 7.3%. That is 2.7 effective orderings, and the weights are the potential's.
volume: 13.14 Å³/atom, spread 0.11 (13.14)
share that is metallic: 1.00
r²SCAN+rVV10 gap: 0.000 eV
net moment: 0.242 μB/atom, spread 0.003 (0.242)
density of states at the Fermi level: 0.173 per eV and atom, spread 0.040 (0.173)

Polymorph F3 at 100 K: F3-1 97%, F3-8 3.4%. That is 1.1 effective orderings, and the weights are the potential's.
volume: 14.03 Å³/atom, spread 0.00 (14.03)
share that is metallic: 1.00
r²SCAN+rVV10 gap: 0.000 eV
net moment: 0.262 μB/atom
density of states at the Fermi level: 0.103 per eV and atom, spread 0.000 (0.103)

Polymorph F3 at 200 K: F3-1 67%, F3-8 33%. That is 1.8 effective orderings, and the weights are the potential's.
volume: 14.03 Å³/atom, spread 0.00 (14.03)
share that is metallic: 1.00
r²SCAN+rVV10 gap: 0.000 eV
net moment: 0.262 μB/atom
density of states at the Fermi level: 0.103 per eV and atom, spread 0.001 (0.103)

Polymorph F3 at 300 K: F3-8 57%, F3-1 42%. That is 2.0 effective orderings, and the weights are the potential's.
volume: 14.03 Å³/atom, spread 0.00 (14.03)
share that is metallic: 1.00
r²SCAN+rVV10 gap: 0.000 eV
net moment: 0.262 μB/atom, spread 0.000 (0.262)
density of states at the Fermi level: 0.104 per eV and atom, spread 0.002 (0.104)

Polymorph F3 at 450 K: F3-8 73%, F3-1 25%, F3-48 2.8%. That is 1.7 effective orderings, and the weights are the potential's.
volume: 14.03 Å³/atom, spread 0.00 (14.03)
share that is metallic: 1.00
r²SCAN+rVV10 gap: 0.000 eV
net moment: 0.262 μB/atom, spread 0.000 (0.262)
density of states at the Fermi level: 0.105 per eV and atom, spread 0.005 (0.105)

Polymorph F3 at 600 K: F3-8 74%, F3-1 17%, F3-48 9.0%. That is 1.7 effective orderings, and the weights are the potential's.
volume: 14.03 Å³/atom, spread 0.01 (14.03)
share that is metallic: 1.00
r²SCAN+rVV10 gap: 0.000 eV
net moment: 0.262 μB/atom, spread 0.001 (0.262)
density of states at the Fermi level: 0.107 per eV and atom, spread 0.009 (0.107)

Polymorph F3 at 750 K: F3-8 70%, F3-48 18%, F3-1 12%. That is 1.9 effective orderings, and the weights are the potential's.
volume: 14.04 Å³/atom, spread 0.01 (14.04)
share that is metallic: 1.00
r²SCAN+rVV10 gap: 0.000 eV
net moment: 0.262 μB/atom, spread 0.001 (0.262)
density of states at the Fermi level: 0.109 per eV and atom, spread 0.012 (0.109)

Polymorph F3 at 900 K: F3-8 62%, F3-48 26%, F3-1 9.0%, F3-123 2.7%. That is 2.2 effective orderings, and the weights are the potential's.
volume: 14.04 Å³/atom, spread 0.02 (14.04)
share that is metallic: 1.00
r²SCAN+rVV10 gap: 0.000 eV
net moment: 0.263 μB/atom, spread 0.001 (0.263)
density of states at the Fermi level: 0.112 per eV and atom, spread 0.014 (0.112)

Polymorph F3 at 1050 K: F3-8 54%, F3-48 34%, F3-1 6.8%, F3-123 5.8%. That is 2.4 effective orderings, and the weights are the potential's.
volume: 14.05 Å³/atom, spread 0.03 (14.05)
share that is metallic: 1.00
r²SCAN+rVV10 gap: 0.000 eV
net moment: 0.263 μB/atom, spread 0.001 (0.263)
density of states at the Fermi level: 0.114 per eV and atom, spread 0.015 (0.114)

Polymorph F3 at 1200 K: F3-8 46%, F3-48 39%, F3-123 10%, F3-1 5.3%. That is 2.7 effective orderings, and the weights are the potential's.
volume: 14.05 Å³/atom, spread 0.04 (14.05)
share that is metallic: 1.00
r²SCAN+rVV10 gap: 0.000 eV
net moment: 0.263 μB/atom, spread 0.001 (0.263)
density of states at the Fermi level: 0.115 per eV and atom, spread 0.016 (0.115)

Polymorph F3 at 1500 K: F3-48 43%, F3-8 33%, F3-123 21%, F3-1 3.3%. That is 3.0 effective orderings, and the weights are the potential's.
volume: 14.07 Å³/atom, spread 0.05 (14.07)
share that is metallic: 1.00
r²SCAN+rVV10 gap: 0.000 eV
net moment: 0.264 μB/atom, spread 0.001 (0.264)
density of states at the Fermi level: 0.116 per eV and atom, spread 0.016 (0.116)

Polymorph F3 at 1800 K: F3-48 41%, F3-123 33%, F3-8 23%, F3-1 2.1%. That is 3.0 effective orderings, and the weights are the potential's.
volume: 14.09 Å³/atom, spread 0.06 (14.09)
share that is metallic: 1.00
r²SCAN+rVV10 gap: 0.000 eV
net moment: 0.264 μB/atom, spread 0.001 (0.264)
density of states at the Fermi level: 0.115 per eV and atom, spread 0.017 (0.115)

Polymorph S420, which is taken as one ordered structure:
volume: 14.12 Å³/atom
r²SCAN+rVV10 gap: 0.581 eV
r²SCAN+rVV10 direct gap: 0.597 eV
net moment: 0.286 μB/atom
mean inverse hole mass: 0.11 per electron mass
mean inverse electron mass: 0.12 per electron mass

The average density of states at the Fermi level of polymorph F1 at 300 K, as each ordering's share times its value:
F1-1: 0.9267 × 0.151 = 0.1397
F1-21: 0.0696 × 0.125 = 0.0087
F1-167: 0.0037 × 0.139 = 0.0005
The sum is 0.1489 over shares of 1.0000, which gives 0.149 per eV and atom.

The average density of states at the Fermi level of polymorph F1 at 900 K, as each ordering's share times its value:
F1-167: 0.4940 × 0.139 = 0.0686
F1-21: 0.2504 × 0.125 = 0.0314
F1-558: 0.2194 × 0.090 = 0.0198
F1-1: 0.0363 × 0.151 = 0.0055
The sum is 0.1253 over shares of 1.0001, which gives 0.125 per eV and atom.

The average density of states at the Fermi level of polymorph F2 at 300 K, as each ordering's share times its value:
F2-1: 0.8815 × 0.118 = 0.1044
F2-5: 0.0982 × 0.083 = 0.0081
F2-10: 0.0203 × 0.202 = 0.0041
The sum is 0.1166 over shares of 1.0000, which gives 0.117 per eV and atom.

The average density of states at the Fermi level of polymorph F2 at 900 K, as each ordering's share times its value:
F2-1: 0.5110 × 0.118 = 0.0605
F2-10: 0.2285 × 0.202 = 0.0461
F2-5: 0.1549 × 0.083 = 0.0128
F2-41: 0.1056 × 0.194 = 0.0205
The sum is 0.1400 over shares of 1.0000, which gives 0.140 per eV and atom.

The average density of states at the Fermi level of polymorph F3 at 300 K, as each ordering's share times its value:
F3-8: 0.5750 × 0.104 = 0.0599
F3-1: 0.4222 × 0.103 = 0.0435
F3-48: 0.0028 × 0.135 = 0.0004
The sum is 0.1038 over shares of 1.0000, which gives 0.104 per eV and atom.

The average density of states at the Fermi level of polymorph F3 at 900 K, as each ordering's share times its value:
F3-8: 0.6197 × 0.104 = 0.0645
F3-48: 0.2639 × 0.135 = 0.0356
F3-1: 0.0896 × 0.103 = 0.0092
F3-123: 0.0267 × 0.098 = 0.0026
The sum is 0.1120 over shares of 1.0000, which gives 0.112 per eV and atom.

The mean density of states of polymorph F1 at 300 K, per eV and atom, every 0.2 eV from -8 eV, with each ordering's valence top or Fermi level at 0:
0.25 0.21 0.26 0.16 0.28 0.50 0.53 0.50 0.58 0.63 0.61 0.65 0.74 0.75 0.74 0.75 0.76 0.75 0.74 0.75 0.84 0.90 0.93 0.94 0.81 0.67 0.52 0.39 0.30 0.21 0.11 0.12 0.07 0.02 0.04 0.18 0.24 0.34 0.31 0.23 0.16 0.04 0.10 0.14 0.31 0.24 0.18 0.20 0.22 0.35 0.40 0.42 0.38 0.42 0.50 0.50 0.56 0.52 0.47 0.47 0.43 0.43 0.43 0.42 0.33 0.25 0.20 0.18 0.23 0.20 0.15 0.15 0.20 0.19

The mean density of states of polymorph F1 at 900 K, per eV and atom, every 0.2 eV from -8 eV, with each ordering's valence top or Fermi level at 0:
0.19 0.17 0.19 0.21 0.32 0.48 0.53 0.54 0.56 0.58 0.63 0.65 0.70 0.73 0.73 0.75 0.78 0.77 0.76 0.77 0.82 0.85 0.91 0.94 0.87 0.68 0.51 0.39 0.28 0.16 0.19 0.10 0.11 0.02 0.01 0.14 0.31 0.34 0.34 0.22 0.11 0.09 0.08 0.17 0.27 0.20 0.21 0.21 0.26 0.34 0.36 0.36 0.41 0.44 0.53 0.59 0.51 0.47 0.47 0.50 0.47 0.42 0.40 0.38 0.32 0.26 0.21 0.21 0.21 0.19 0.16 0.18 0.17 0.19

The mean density of states of polymorph F2 at 300 K, per eV and atom, every 0.2 eV from -8 eV, with each ordering's valence top or Fermi level at 0:
0.22 0.25 0.18 0.23 0.35 0.38 0.49 0.55 0.58 0.60 0.66 0.74 0.76 0.72 0.72 0.72 0.74 0.74 0.83 0.89 0.90 0.96 0.99 0.90 0.79 0.55 0.47 0.36 0.21 0.14 0.06 0.06 0.06 0.04 0.10 0.20 0.26 0.27 0.30 0.23 0.09 0.07 0.02 0.10 0.18 0.19 0.15 0.13 0.27 0.48 0.52 0.40 0.52 0.65 0.56 0.57 0.50 0.45 0.49 0.46 0.43 0.41 0.42 0.34 0.28 0.23 0.21 0.21 0.25 0.17 0.13 0.13 0.17 0.17 0.21

The mean density of states of polymorph F2 at 900 K, per eV and atom, every 0.2 eV from -8 eV, with each ordering's valence top or Fermi level at 0:
0.23 0.23 0.18 0.23 0.32 0.37 0.46 0.54 0.59 0.61 0.66 0.72 0.73 0.71 0.72 0.73 0.74 0.74 0.83 0.87 0.90 0.94 0.96 0.90 0.79 0.60 0.47 0.37 0.28 0.16 0.09 0.06 0.05 0.05 0.10 0.18 0.24 0.28 0.31 0.25 0.13 0.06 0.02 0.09 0.17 0.19 0.16 0.14 0.28 0.45 0.49 0.41 0.49 0.60 0.58 0.58 0.52 0.46 0.48 0.45 0.41 0.41 0.41 0.34 0.30 0.25 0.21 0.21 0.23 0.19 0.16 0.14 0.16 0.17 0.19

The mean density of states of polymorph F3 at 300 K, per eV and atom, every 0.2 eV from -8 eV, with each ordering's valence top or Fermi level at 0:
0.25 0.28 0.22 0.19 0.32 0.43 0.48 0.55 0.60 0.58 0.58 0.65 0.70 0.70 0.70 0.76 0.79 0.86 0.87 0.88 0.92 0.99 0.93 0.91 0.95 0.67 0.35 0.22 0.05 0.06 0.04 0.13 0.14 0.11 0.12 0.14 0.23 0.42 0.36 0.21 0.10 0.01 0.10 0.23 0.20 0.16 0.21 0.18 0.24 0.23 0.32 0.38 0.45 0.53 0.60 0.64 0.60 0.49 0.50 0.46 0.44 0.43 0.38 0.36 0.32 0.31 0.25 0.20 0.15 0.17 0.12 0.13 0.21

The mean density of states of polymorph F3 at 900 K, per eV and atom, every 0.2 eV from -8 eV, with each ordering's valence top or Fermi level at 0:
0.24 0.25 0.22 0.26 0.35 0.47 0.46 0.54 0.60 0.59 0.62 0.69 0.72 0.72 0.72 0.78 0.80 0.84 0.87 0.91 0.94 1.01 0.95 0.89 0.81 0.56 0.28 0.16 0.06 0.06 0.07 0.12 0.14 0.11 0.13 0.17 0.26 0.38 0.31 0.17 0.11 0.06 0.12 0.21 0.21 0.14 0.20 0.20 0.27 0.28 0.35 0.40 0.47 0.55 0.60 0.63 0.58 0.50 0.50 0.47 0.43 0.42 0.37 0.35 0.29 0.27 0.24 0.22 0.15 0.17 0.14 0.14 0.21

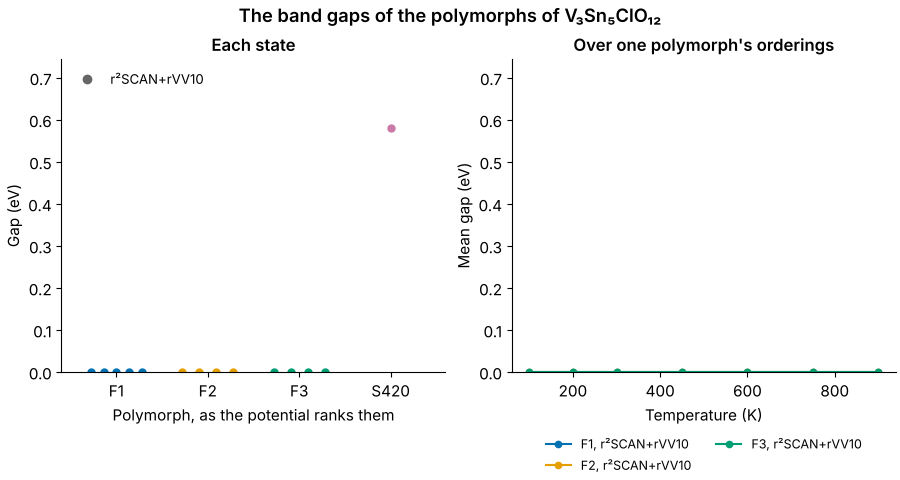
Left, the gaps of each polymorph's states that have DFT (a metal counts as 0); in r²SCAN+rVV10 F1 has 0.00 eV. Right, each polymorph with shared sites averaged over its own static orderings alone, with their spread shaded. In r²SCAN+rVV10 F1 has 0.00 eV at 300 K and 0.00 at 900 K; F2 has 0.00 eV at 300 K and 0.00 at 900 K; F3 has 0.00 eV at 300 K and 0.00 at 900 K.

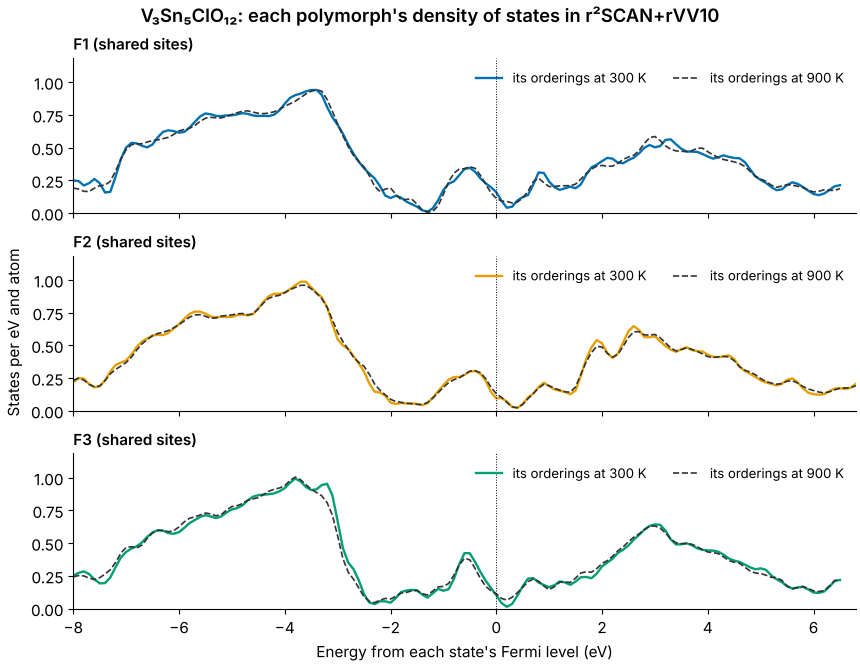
The density of states of F1, F2 and F3, the lowest 3 polymorphs in the potential at 300 K that have DFT. F1, F2 and F3 are each averaged over its own static orderings, as weighted at 300 and 900 K. Each state's Fermi level is put at 0, and each is smeared by 0.1 eV.

A check of the unfinished relaxations behind the free energies shifted by VASP (r2SCAN+rVV10), at 300 K, printed by the script:
 polymorph     used  without them (meV/atom above the products)
        F1    +81.8         +74.8
        F2    +90.7         +90.7
        F3   +100.3        +100.3
Left out of polymorph F1, with each one's largest force in eV/Å: F1-1 (0.11), F1-167 (0.10), F1-21 (0.25).
An ensemble's shift is a weighted mean over its orderings, and the other outputs include those whose relaxation stopped early. The second column gives their weight to the finished ones. Finishing a relaxation can only lower its energy, so a fall suggests that the used value is too high, and a rise shows only the scatter between orderings and k-meshes. The verdict on splitting is the same.
